# Inelastic neutron scattering: Eu3Nb4CrO16, polymorph S2

The nominal charges in Eu3Nb4CrO16 are Eu +3, Nb +5, Cr +3 and O -2.

The phonons here are calculated in the learned interatomic potential that was used for the structure search.

A neutron that creates a phonon loses that phonon's energy, so the scattering at each momentum transfer Q maps the spectrum. For one mode of angular frequency ω and eigenvector e, the strength is |Σ b·exp(−Q·U·Q/2)·(Q·e)/√m|²·(n + 1)·ħ/(2ω). Σ runs over the primitive cell's N atoms, b is the natural element's coherent scattering length in pymatgen's table, U the atom's mean square displacement, m its mass and n the mode's occupation. The dynamical matrix is taken at Q with the atoms' positions in its phases, so e already holds the phase factor through which the atoms interfere. S(Q, E) is the sum of the strengths in an energy bin, averaged over the directions of Q, and divided by N and by the bin's width. Modes under 0.1 THz are left out.

## Polymorph S2

The phonons are the learned potential's, from a supercell of 576 atoms. In each of 40 shells of Q, 0.25 1/Å thick, 100 vectors were drawn at random. The table gives S(Q, E) in thousandths of fm² per meV and atom, averaged over ranges of Q in 1/Å. Empty rows are skipped. Below the optical modes the scattering comes from few of the vectors, and is the least sure. Warming fills the low modes, but its thermal factor also weakens every one-phonon line, so the warm spectrum can lie under the cold one at high energies.

| Energy (meV) | 20 K, Q 0 to 2 | 20 K, Q 2 to 4 | 20 K, Q 4 to 6 | 20 K, Q 6 to 8 | 20 K, Q 8 to 10 | 300 K, Q 2 to 10 |
| --- | --- | --- | --- | --- | --- | --- |
| 0.0 to 2.6 | 0.1 | 0.3 | 3.9 | 11.4 | 12.7 | 66.9 |
| 2.6 to 5.2 | 0.1 | 1.8 | 5.0 | 11.6 | 23.2 | 56.3 |
| 5.2 to 7.8 | 0.2 | 4.4 | 9.8 | 20.9 | 31.5 | 62.6 |
| 7.8 to 10.4 | 0.4 | 7.7 | 17.4 | 39.6 | 51.4 | 83.2 |
| 10.4 to 13.0 | 0.7 | 12.8 | 26.7 | 53.3 | 91.4 | 108.1 |
| 13.0 to 15.5 | 0.9 | 14.8 | 35.5 | 64.7 | 100.7 | 109.2 |
| 15.5 to 18.1 | 1.0 | 11.8 | 29.7 | 60.0 | 85.7 | 84.1 |
| 18.1 to 20.7 | 1.1 | 11.1 | 28.6 | 55.4 | 80.2 | 70.8 |
| 20.7 to 23.3 | 1.0 | 11.3 | 30.1 | 57.3 | 82.1 | 66.8 |
| 23.3 to 25.9 | 1.4 | 14.6 | 40.6 | 77.9 | 104.0 | 81.0 |
| 25.9 to 28.5 | 1.3 | 11.7 | 32.8 | 60.3 | 88.4 | 62.4 |
| 28.5 to 31.1 | 0.9 | 10.0 | 27.1 | 48.3 | 70.8 | 47.7 |
| 31.1 to 33.7 | 1.3 | 16.0 | 41.9 | 79.4 | 115.2 | 73.9 |
| 33.7 to 36.3 | 1.3 | 14.8 | 39.0 | 73.0 | 104.0 | 65.7 |
| 36.3 to 38.9 | 1.2 | 15.2 | 37.6 | 71.8 | 102.1 | 62.6 |
| 38.9 to 41.5 | 1.2 | 12.4 | 32.4 | 57.0 | 82.2 | 49.7 |
| 41.5 to 44.1 | 1.2 | 11.0 | 27.9 | 48.6 | 71.4 | 41.9 |
| 44.1 to 46.6 | 1.2 | 9.9 | 25.9 | 46.2 | 69.0 | 38.9 |
| 46.6 to 49.2 | 1.4 | 8.5 | 22.8 | 40.8 | 61.5 | 33.7 |
| 49.2 to 51.8 | 1.1 | 8.0 | 20.4 | 35.0 | 52.1 | 28.8 |
| 51.8 to 54.4 | 1.2 | 7.6 | 20.2 | 34.1 | 53.3 | 28.5 |
| 54.4 to 57.0 | 1.2 | 7.1 | 18.0 | 30.4 | 48.3 | 25.3 |
| 57.0 to 59.6 | 1.6 | 8.3 | 21.1 | 37.9 | 58.3 | 30.4 |
| 59.6 to 62.2 | 1.8 | 8.0 | 20.3 | 38.6 | 62.2 | 30.7 |
| 62.2 to 64.8 | 1.2 | 5.9 | 15.3 | 26.9 | 44.1 | 21.9 |
| 64.8 to 67.4 | 0.4 | 1.8 | 4.7 | 9.7 | 15.2 | 7.5 |
| 67.4 to 70.0 | 0.5 | 2.8 | 7.4 | 11.9 | 19.4 | 9.8 |
| 70.0 to 72.6 | 0.4 | 2.5 | 7.0 | 13.1 | 19.5 | 9.9 |
| 72.6 to 75.1 | 0.6 | 3.5 | 9.7 | 17.2 | 25.5 | 13.0 |
| 75.1 to 77.7 | 0.6 | 3.7 | 10.9 | 18.7 | 29.1 | 14.5 |
| 77.7 to 80.3 | 0.9 | 4.7 | 13.5 | 23.8 | 39.1 | 18.6 |
| 80.3 to 82.9 | 0.5 | 2.8 | 7.5 | 14.4 | 21.1 | 10.4 |
| 82.9 to 85.5 | 0.5 | 2.1 | 6.0 | 10.7 | 16.5 | 8.0 |
| 85.5 to 88.1 | 0.3 | 1.9 | 4.6 | 8.7 | 13.6 | 6.5 |
| 88.1 to 90.7 | 0.3 | 1.4 | 3.3 | 6.2 | 10.5 | 4.8 |
| 90.7 to 93.3 | 0.2 | 1.1 | 2.8 | 4.3 | 6.8 | 3.4 |
| 93.3 to 95.9 | 0.2 | 0.8 | 1.9 | 3.1 | 5.5 | 2.5 |
| 95.9 to 98.5 | 0.5 | 1.8 | 4.2 | 7.7 | 12.3 | 5.8 |
| 98.5 to 101.1 | 1.3 | 4.9 | 12.0 | 22.1 | 33.0 | 15.9 |
| 101.1 to 103.7 | 0.6 | 2.3 | 6.0 | 11.5 | 18.8 | 8.5 |
| 103.7 to 106.2 | 0.1 | 0.3 | 0.6 | 1.3 | 2.0 | 0.9 |
| 106.2 to 108.8 | 0.0 | 0.1 | 0.1 | 0.1 | 0.2 | 0.1 |

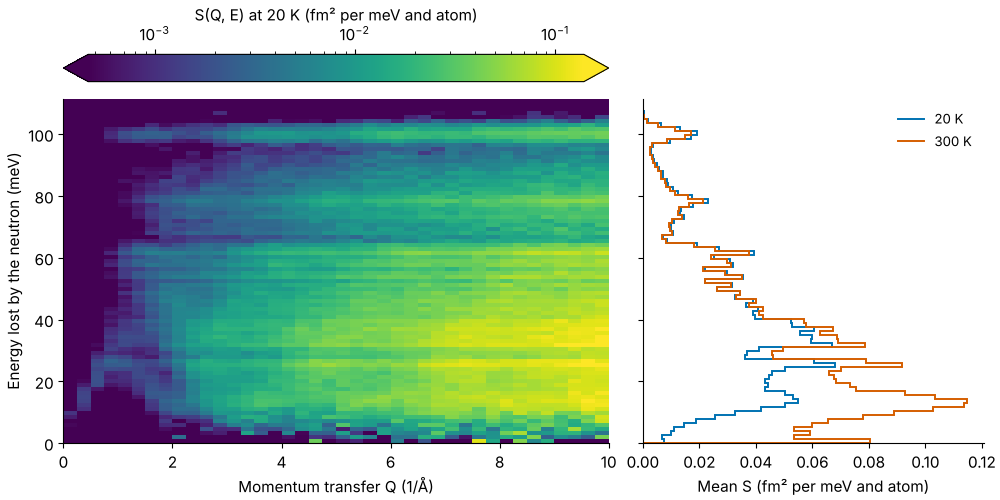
The coherent one-phonon scattering by a powder of S2 at 20 K (left, on a logarithmic scale), and its mean over Q from 2 to 10 1/Å at two temperatures (right). The speckle comes from sampling 100 vectors in each shell of Q.

These are the peaks of the mean spectrum at 20 K. A peak is a bin, 1.30 meV wide, that stands over three combined standard errors above the dip between it and any higher one. The search starts after the first bin that lies wholly above 0.1 THz, and at most the ten highest are listed.

| Energy (meV) | THz | S (fm² per meV and atom) | Standard error of S over ten batches of directions |
| --- | --- | --- | --- |
| 13.6 | 3.29 | 0.0549 | ±0.0016 |
| 25.3 | 6.11 | 0.0681 | ±0.0013 |
| 31.7 | 7.68 | 0.0668 | ±0.0012 |
| 36.9 | 8.93 | 0.0607 | ±0.0009 |
| 46.0 | 11.12 | 0.0391 | ±0.0006 |
| 51.2 | 12.37 | 0.0314 | ±0.0006 |
| 53.8 | 13.00 | 0.0354 | ±0.0006 |
| 57.7 | 13.94 | 0.0320 | ±0.0006 |
| 61.5 | 14.88 | 0.0394 | ±0.0006 |
| 78.4 | 18.95 | 0.0231 | ±0.0004 |

## Limits

The bars cover the sampling alone. Incoherent scattering, absorption, scattering by several phonons and the modes' widths are left out, as is which Q and E an instrument can reach. No separate long-range electric term is added to the phonons, so the splitting of longitudinal from transverse optical modes is missing at Γ and rough near it. Neutrons are strongly absorbed by natural Eu, and that absorption is left out. The potential has no spins, and magnetic scattering is left out. The scattering length of Eu is complex and depends on energy, and one real number is used for it.
